# Infrared spectrum and reflectivity: Ba5Mg4Br18, polymorph S1

The nominal charges in Ba5Mg4Br18 are Ba +2, Mg +2 and Br -1.

## The lines

A vibration absorbs infrared light if it moves charge. Its dipole p is the sum over the atoms of the Born charge times the mass-weighted eigenvector over the root of the mass. The modes are from r²SCAN+rVV10 and the Born charges from r²SCAN, both in our DFT code. A line's strength, averaged over directions, is 974.88 |p|² in km/mol of cells, with p in e/√amu. For the strongest, at 204 cm⁻¹ (A), that is 974.88 × 0.33224 = 323.9 km/mol, and the cell holds one formula unit.

| cm⁻¹ | µm | Symmetry | Strength (km/mol per formula unit) | Share of all (%) | Share along x, y, z (%) | Kinetic energy and motion |
| --- | --- | --- | --- | --- | --- | --- |
| 26.6 | 375.5 | A | 6.77 | 0.2 | 15 80 5 | Br 62%, Ba 35% |
| 31.2 | 320.9 | A | 1.13 | 0.0 | 16 1 83 | Br 56%, Ba 41% |
| 34.3 | 291.6 | A | 2.27 | 0.1 | 9 87 4 | Br 57%, Ba 37% |
| 39.2 | 254.9 | A | 6.11 | 0.2 | 78 1 21 | Br 64%, Ba 31% |
| 41.7 | 239.6 | A | 9.44 | 0.2 | 3 0 97 | Br 62%, Ba 34% |
| 45.6 | 219.3 | A | 24.2 | 0.6 | 54 31 15 | Br 70%, Ba 28% |
| 47.4 | 211.1 | A | 24.6 | 0.6 | 42 56 2 | Br 60%, Ba 38% |
| 48.4 | 206.8 | A | 0.968 | 0.0 | 0 65 34 | Br 64%, Ba 32% |
| 52.4 | 190.9 | A | 8.11 | 0.2 | 7 78 15 | Br 61%, Ba 37% |
| 54.8 | 182.4 | A | 25.0 | 0.6 | 84 1 15 | Br 64%, Ba 34% |
| 56.4 | 177.3 | A | 3.89 | 0.1 | 0 3 97 | Br 71%, Ba 28% |
| 56.8 | 176.0 | A | 10.4 | 0.3 | 74 14 12 | Ba 51%, Br 48% |
| 58.9 | 169.8 | A | 15.7 | 0.4 | 47 4 49 | Ba 52%, Br 47% |
| 60.9 | 164.2 | A | 10.5 | 0.3 | 77 4 19 | Br 60%, Ba 36% |
| 63.4 | 157.8 | A | 11.8 | 0.3 | 37 38 25 | Br 82%, Ba 15% |
| 64.7 | 154.6 | A | 48.1 | 1.2 | 40 4 56 | Br 57%, Ba 41% |
| 67.0 | 149.3 | A | 14.6 | 0.4 | 37 54 9 | Br 66%, Ba 31% |
| 67.8 | 147.4 | A | 8.02 | 0.2 | 84 16 0 | Br 67%, Ba 29% |
| 69.8 | 143.2 | A | 11.8 | 0.3 | 57 8 35 | Br 71%, Ba 27% |
| 72.2 | 138.6 | A | 0.862 | 0.0 | 67 24 9 | Br 73%, Ba 25% |
| 73.3 | 136.3 | A | 9.38 | 0.2 | 7 12 81 | Br 80% |
| 74.9 | 133.6 | A | 28.2 | 0.7 | 59 2 39 | Br 69%, Ba 29% |
| 75.3 | 132.7 | A | 33.0 | 0.8 | 95 4 0 | Br 78%, Ba 18% |
| 79.7 | 125.5 | A | 26.3 | 0.7 | 15 11 75 | Br 84%, Ba 15% |
| 81.3 | 123.1 | A | 10.7 | 0.3 | 65 27 8 | Br 82%, Ba 17% |
| 82.2 | 121.6 | A | 16.1 | 0.4 | 0 1 99 | Br 82%, Ba 17% |
| 83.9 | 119.2 | A | 14.2 | 0.4 | 7 54 39 | Br 74%, Ba 24% |
| 84.8 | 117.9 | A | 15.5 | 0.4 | 29 31 40 | Br 66%, Ba 31% |
| 87.7 | 114.0 | A | 8.63 | 0.2 | 3 95 2 | Br 89% |
| 88.3 | 113.2 | A | 16.1 | 0.4 | 46 36 19 | Br 83%, Ba 16% |
| 89.8 | 111.3 | A | 3.05 | 0.1 | 78 16 6 | Br 74%, Ba 23% |
| 90.3 | 110.8 | A | 30.9 | 0.8 | 37 5 58 | Br 80%, Ba 16% |
| 92.4 | 108.2 | A | 58.3 | 1.5 | 36 24 39 | Br 84% |
| 92.9 | 107.6 | A | 57.2 | 1.4 | 1 98 2 | Br 80%, Ba 18% |
| 94.7 | 105.6 | A | 27.2 | 0.7 | 74 22 4 | Br 86% |
| 95.8 | 104.4 | A | 9.74 | 0.2 | 18 77 5 | Br 81%, Ba 15% |
| 96.8 | 103.3 | A | 8.89 | 0.2 | 42 5 52 | Br 87% |
| 97.9 | 102.2 | A | 8.89 | 0.2 | 95 0 5 | Br 81%, Ba 17% |
| 98.9 | 101.1 | A | 34.8 | 0.9 | 29 30 41 | Br 81% |
| 101.0 | 99.0 | A | 8.07 | 0.2 | 37 15 48 | Br 82%, Ba 16% |
| 103.2 | 96.9 | A | 44.4 | 1.1 | 83 17 0 | Br 86% |
| 104.8 | 95.4 | A | 12.7 | 0.3 | 63 32 5 | Br 70%, Ba 28% |
| 105.6 | 94.7 | A | 30.2 | 0.8 | 0 85 14 | Br 88% |
| 107.5 | 93.0 | A | 3.96 | 0.1 | 3 69 28 | Br 91% |
| 109.8 | 91.1 | A | 85.9 | 2.2 | 1 66 32 | Br 83%, Ba 16% |
| 110.0 | 90.9 | A | 24.9 | 0.6 | 21 25 54 | Br 80%, Ba 17% |
| 114.1 | 87.7 | A | 27.4 | 0.7 | 13 24 63 | Br 87% |
| 115.7 | 86.4 | A | 32.0 | 0.8 | 95 0 5 | Br 82%, Ba 17% |
| 118.9 | 84.1 | A | 5.85 | 0.1 | 21 75 4 | Br 82%, Ba 16% |
| 122.2 | 81.8 | A | 22.9 | 0.6 | 62 0 38 | Br 82%, Ba 17% |
| 122.6 | 81.6 | A | 29.4 | 0.7 | 31 58 10 | Br 85% |
| 123.5 | 81.0 | A | 101 | 2.5 | 3 37 61 | Br 84% |
| 123.7 | 80.8 | A | 31.4 | 0.8 | 55 16 30 | Br 86% |
| 126.6 | 79.0 | A | 15.0 | 0.4 | 18 11 71 | Br 90% |
| 128.0 | 78.1 | A | 1.11 | 0.0 | 9 0 91 | Br 86% |
| 128.6 | 77.7 | A | 53.3 | 1.3 | 11 11 78 | Br 84% |
| 129.3 | 77.3 | A | 3.93 | 0.1 | 66 0 34 | Br 89% |
| 132.3 | 75.6 | A | 65.9 | 1.7 | 6 72 22 | Br 78%, Ba 21% |
| 134.1 | 74.6 | A | 86.0 | 2.2 | 50 10 39 | Br 78%, Ba 20% |
| 135.3 | 73.9 | A | 67.6 | 1.7 | 3 91 6 | Br 85% |
| 138.2 | 72.3 | A | 16.1 | 0.4 | 68 15 16 | Br 75%, Ba 24% |
| 143.8 | 69.6 | A | 32.3 | 0.8 | 30 35 35 | Br 87% |
| 144.9 | 69.0 | A | 25.9 | 0.6 | 12 7 81 | Br 90% |
| 146.7 | 68.2 | A | 35.8 | 0.9 | 14 41 45 | Br 89% |
| 151.5 | 66.0 | A | 1.01 | 0.0 | 51 1 48 | Br 91% |
| 165.5 | 60.4 | A | 17.6 | 0.4 | 15 30 55 | Br 75%, Ba 17% |
| 171.0 | 58.5 | A | 235 | 5.9 | 94 4 2 | Mg 65%, Br 32%; stretches Mg–Br |
| 189.9 | 52.7 | A | 96.5 | 2.4 | 5 47 48 | Mg 83%; stretches Mg–Br |
| 204.4 | 48.9 | A | 324 | 8.1 | 84 5 10 | Mg 84%, Br 16%; stretches Mg–Br |
| 210.8 | 47.4 | A | 184 | 4.6 | 9 84 7 | Mg 89%; stretches Mg–Br |
| 225.1 | 44.4 | A | 207 | 5.2 | 1 85 14 | Mg 88%; stretches Mg–Br |
| 237.1 | 42.2 | A | 273 | 6.8 | 36 13 51 | Mg 88%; stretches Mg–Br |
| 239.1 | 41.8 | A | 225 | 5.6 | 30 68 2 | Mg 88%; stretches Mg–Br |
| 255.9 | 39.1 | A | 262 | 6.6 | 7 0 93 | Mg 88%; stretches Mg–Br |
| 263.4 | 38.0 | A | 146 | 3.7 | 9 66 25 | Mg 90%; stretches Mg–Br |
| 277.6 | 36.0 | A | 158 | 3.9 | 0 0 99 | Mg 88%; stretches Mg–Br |
| 282.2 | 35.4 | A | 175 | 4.4 | 67 31 1 | Mg 87%; stretches Mg–Br |
| 288.2 | 34.7 | A | 165 | 4.1 | 0 31 69 | Mg 88%; stretches Mg–Br |

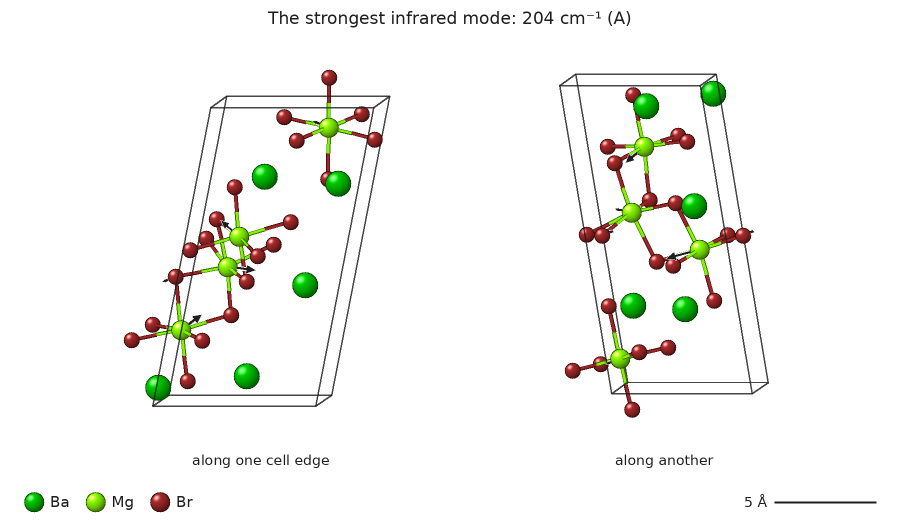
The strongest infrared mode of polymorph S1 of Ba5Mg4Br18, at 204 cm⁻¹ (A). Its kinetic energy and motion: Mg 84%, Br 16%; stretches Mg–Br. The arrows give the atoms' displacements, much enlarged and seen along two edges of the cell. Those under 15% of the largest are left out.

## The spectrum

A line's oscillator tensor is S(αβ) = 4π(e²/4πε₀) p(α) p(β)/V, with e²/4πε₀ = 14.400 eV Å and V = 856.38 Å³, times 521.47² to put it in cm⁻². With ε∞, from the permittivity's run, in the last row:

| cm⁻¹ | S xx | yy | zz | yz | xz | xy |
| --- | --- | --- | --- | --- | --- | --- |
| 26.6 | 61 | 318 | 19 | -79 | -34 | 140 |
| 31.2 | 11 | 1 | 55 | 7 | -24 | -3 |
| 34.3 | 13 | 116 | 5 | -24 | -8 | 38 |
| 39.2 | 280 | 4 | 77 | -17 | -146 | 33 |
| 41.7 | 17 | 0 | 539 | 7 | 97 | 1 |
| 45.6 | 770 | 440 | 214 | -307 | -406 | 582 |
| 47.4 | 614 | 810 | 27 | -148 | -129 | 705 |
| 48.4 | 0 | 37 | 19 | 27 | 2 | 3 |
| 52.4 | 32 | 374 | 73 | -165 | 48 | -109 |
| 54.8 | 1238 | 16 | 222 | -60 | 524 | -142 |
| 56.4 | 1 | 7 | 221 | 40 | -13 | -2 |
| 56.8 | 458 | 84 | 73 | -78 | -183 | 197 |
| 58.9 | 433 | 39 | 454 | -133 | -444 | 130 |
| 60.9 | 478 | 25 | 115 | -53 | 235 | -109 |
| 63.4 | 258 | 268 | 171 | -214 | -210 | 263 |
| 64.7 | 1126 | 124 | 1583 | -443 | 1335 | -374 |
| 67.0 | 318 | 467 | 76 | -188 | 155 | -385 |
| 67.8 | 396 | 75 | 2 | -13 | 29 | -172 |
| 69.8 | 397 | 58 | 241 | -118 | -309 | 151 |
| 72.2 | 34 | 12 | 5 | 7 | -12 | -20 |
| 73.3 | 38 | 67 | 448 | 174 | -130 | -50 |
| 74.9 | 988 | 28 | 647 | 134 | -800 | -166 |
| 75.3 | 1854 | 86 | 6 | 23 | -107 | -400 |
| 79.7 | 227 | 163 | 1162 | -436 | 513 | -192 |
| 81.3 | 412 | 168 | 52 | 94 | 146 | 263 |
| 82.2 | 1 | 12 | 933 | 108 | -36 | -4 |
| 83.9 | 60 | 453 | 322 | 382 | 139 | 164 |
| 84.8 | 264 | 288 | 363 | -323 | 310 | -276 |
| 87.7 | 16 | 484 | 9 | 67 | 12 | 88 |
| 88.3 | 435 | 338 | 177 | -245 | 278 | -383 |
| 89.8 | 140 | 29 | 10 | -17 | -38 | 64 |
| 90.3 | 672 | 95 | 1052 | -316 | 841 | -253 |
| 92.4 | 1253 | 831 | 1350 | 1059 | -1301 | -1020 |
| 92.9 | 28 | 3295 | 51 | 410 | 38 | 303 |
| 94.7 | 1195 | 348 | 62 | 147 | -272 | -645 |
| 95.8 | 101 | 442 | 31 | 118 | -56 | -211 |
| 96.8 | 222 | 28 | 274 | -88 | -247 | 79 |
| 97.9 | 496 | 0 | 28 | 2 | 118 | 8 |
| 98.9 | 597 | 612 | 841 | -718 | -709 | 605 |
| 101.0 | 177 | 72 | 226 | 128 | 200 | 113 |
| 103.2 | 2169 | 439 | 9 | -63 | -140 | 976 |
| 104.8 | 473 | 238 | 40 | 98 | 137 | 336 |
| 105.6 | 7 | 1514 | 257 | -624 | 42 | -102 |
| 107.5 | 7 | 161 | 65 | -102 | 21 | -33 |
| 109.8 | 59 | 3364 | 1640 | 2349 | 312 | 446 |
| 110.0 | 312 | 360 | 795 | 535 | -498 | -335 |
| 114.1 | 203 | 395 | 1020 | -635 | 455 | -283 |
| 115.7 | 1781 | 9 | 94 | 29 | 408 | 128 |
| 118.9 | 72 | 258 | 15 | -61 | -32 | 137 |
| 122.2 | 834 | 4 | 514 | -46 | 655 | -58 |
| 122.6 | 542 | 1011 | 180 | -427 | -313 | 741 |
| 123.5 | 151 | 2178 | 3623 | -2809 | 740 | -573 |
| 123.7 | 1013 | 287 | 553 | -399 | -749 | 539 |
| 126.6 | 163 | 95 | 626 | 244 | 319 | 124 |
| 128.0 | 6 | 0 | 59 | -4 | 18 | -1 |
| 128.6 | 338 | 345 | 2459 | 921 | -912 | -341 |
| 129.3 | 153 | 1 | 78 | 9 | 109 | 12 |
| 132.3 | 229 | 2810 | 847 | 1542 | -440 | -801 |
| 134.1 | 2556 | 522 | 1991 | -1020 | -2256 | 1156 |
| 135.3 | 129 | 3636 | 221 | 896 | 169 | 685 |
| 138.2 | 649 | 145 | 157 | -151 | 319 | -307 |
| 143.8 | 575 | 662 | 668 | 665 | -619 | -617 |
| 144.9 | 182 | 102 | 1245 | -356 | -475 | 136 |
| 146.7 | 296 | 862 | 953 | 907 | -531 | -505 |
| 151.5 | 31 | 0 | 29 | 3 | 30 | 3 |
| 165.5 | 151 | 314 | 572 | 424 | 294 | 218 |
| 171.0 | 13012 | 546 | 304 | -408 | -1989 | 2666 |
| 189.9 | 286 | 2693 | 2709 | 2701 | -880 | -878 |
| 204.4 | 16094 | 1020 | 1976 | 1420 | -5639 | -4052 |
| 210.8 | 953 | 9152 | 734 | -2592 | -836 | 2953 |
| 225.1 | 152 | 10311 | 1731 | 4225 | -513 | -1252 |
| 237.1 | 5821 | 2107 | 8174 | 4150 | 6898 | 3502 |
| 239.1 | 4014 | 9007 | 247 | 1490 | -995 | -6013 |
| 255.9 | 1011 | 73 | 14362 | 1027 | 3811 | 272 |
| 263.4 | 788 | 5712 | 2133 | -3490 | 1296 | -2121 |
| 277.6 | 13 | 35 | 9238 | -571 | 353 | -22 |
| 282.2 | 6958 | 3208 | 146 | -686 | -1010 | 4724 |
| 288.2 | 0 | 3014 | 6698 | -4493 | -49 | 33 |
| ε∞ | 3.276 | 3.260 | 3.289 | 0.014 | -0.021 | 0.006 |

Each line is a damped oscillator, which adds S/(ω₀² − ω² − iγω) to ε∞. A harmonic calculation gives no γ, so for drawing and tabulating the curves it is set to 3 cm⁻¹ plus 2% of ω₀, which is a setting and not a result. The peaks' heights rest on that, and their areas don't. With the complex index N = √ε, the reflectivity at normal incidence is |(N − 1)/(N + 1)|² and the absorption coefficient is 4πω Im N, with ω in cm⁻¹. Where a line is strong enough for its longitudinal frequency to lie well above it compared with the damping, the real part of the permittivity along its polarisation is negative over much of the range between the two, so light of that polarisation is strongly reflected there (a reststrahlen band), with a peak reflectivity that depends on the assumed damping. The permittivity has off-diagonal entries, which mix the polarisations, so these curves from its diagonal are approximate.

| cm⁻¹ | ε xx (real, imaginary) | ε yy (real, imaginary) | ε zz (real, imaginary) | Reflectivity along x, y, z (%) | Mean absorption (cm⁻¹) |
| --- | --- | --- | --- | --- | --- |
| 4 | 8.94, 0.02 | 7.98, 0.02 | 7.77, 0.01 | 24.9 22.8 22.3 | 0.167 |
| 8 | 9.00, 0.04 | 8.05, 0.05 | 7.81, 0.03 | 25.0 22.9 22.4 | 0.704 |
| 12 | 9.11, 0.07 | 8.18, 0.08 | 7.89, 0.05 | 25.2 23.2 22.5 | 1.75 |
| 16 | 9.28, 0.11 | 8.40, 0.15 | 8.00, 0.07 | 25.6 23.7 22.8 | 3.73 |
| 20 | 9.54, 0.17 | 8.82, 0.31 | 8.17, 0.11 | 26.1 24.6 23.2 | 8.30 |
| 24 | 9.97, 0.39 | 9.73, 1.20 | 8.44, 0.22 | 27.0 26.7 23.8 | 29.4 |
| 28 | 9.77, 0.68 | 6.79, 2.26 | 8.62, 0.43 | 26.6 21.4 24.2 | 71.6 |
| 32 | 10.46, 0.60 | 7.93, 0.90 | 8.68, 0.72 | 27.9 22.9 24.4 | 50.3 |
| 36 | 11.52, 1.07 | 7.88, 0.94 | 9.46, 0.76 | 29.8 22.7 26.0 | 67.5 |
| 40 | 11.33, 2.69 | 9.08, 0.88 | 10.23, 2.70 | 30.2 25.3 28.4 | 161 |
| 44 | 13.37, 4.30 | 10.84, 2.96 | 7.62, 2.54 | 34.0 29.6 23.5 | 273 |
| 48 | 8.17, 5.68 | 5.78, 5.56 | 7.79, 1.53 | 29.1 26.4 22.9 | 457 |
| 52 | 11.20, 3.93 | 6.01, 2.95 | 9.33, 1.70 | 30.9 20.8 26.2 | 314 |
| 56 | 8.37, 7.71 | 6.27, 1.52 | 9.52, 3.44 | 32.7 19.3 27.9 | 487 |
| 60 | 7.76, 6.00 | 7.27, 1.32 | 8.75, 3.86 | 29.2 21.5 27.2 | 476 |
| 64 | 7.85, 7.33 | 7.59, 2.44 | 8.62, 6.98 | 31.6 23.3 31.6 | 737 |
| 68 | 5.75, 5.89 | 6.44, 2.46 | 5.71, 3.45 | 27.2 20.9 21.3 | 650 |
| 72 | 7.64, 5.18 | 7.26, 1.31 | 7.62, 3.47 | 27.6 21.5 24.7 | 527 |
| 76 | 2.93, 8.75 | 8.17, 1.40 | 6.85, 4.12 | 34.9 23.6 24.5 | 883 |
| 80 | 3.76, 4.03 | 9.40, 2.18 | 7.01, 6.01 | 20.4 26.6 28.5 | 785 |
| 84 | 5.26, 3.20 | 9.90, 3.76 | 4.75, 5.11 | 19.9 28.8 24.4 | 814 |
| 88 | 7.09, 4.32 | 10.26, 5.17 | 6.17, 4.10 | 25.3 30.9 23.5 | 866 |
| 92 | 6.03, 6.74 | 9.63, 10.34 | 4.47, 5.99 | 29.3 37.4 26.8 | 1524 |
| 96 | 3.78, 6.09 | 2.98, 6.51 | 4.12, 3.58 | 27.2 28.9 19.2 | 1434 |
| 100 | 3.75, 5.26 | 4.84, 4.25 | 4.05, 3.40 | 24.5 22.1 18.5 | 1192 |
| 104 | 1.82, 6.11 | 6.70, 5.66 | 5.50, 2.51 | 29.1 27.5 18.9 | 1329 |
| 108 | 2.36, 2.81 | 5.44, 7.48 | 6.84, 4.38 | 14.7 30.8 25.0 | 1352 |
| 112 | 4.07, 2.75 | 0.98, 5.58 | 4.23, 4.64 | 16.5 29.3 22.7 | 1498 |
| 116 | 3.57, 4.39 | 3.03, 2.99 | 4.64, 3.39 | 21.6 15.8 19.4 | 1238 |
| 120 | 4.13, 3.45 | 5.35, 3.85 | 7.35, 4.47 | 18.8 21.7 25.9 | 1191 |
| 124 | 2.60, 4.44 | 3.14, 6.23 | 3.99, 8.96 | 21.9 27.9 34.6 | 2192 |
| 128 | 3.11, 2.92 | 3.86, 4.19 | 1.95, 7.24 | 15.7 21.0 32.3 | 1814 |
| 132 | 4.02, 3.80 | 4.22, 7.29 | 0.87, 5.68 | 19.8 30.4 29.9 | 2146 |
| 136 | 1.63, 3.76 | -0.96, 7.06 | -0.59, 3.91 | 20.2 39.6 31.3 | 2637 |
| 140 | 1.99, 2.11 | -0.61, 2.81 | 1.00, 2.29 | 11.0 29.1 13.9 | 1678 |
| 144 | 2.70, 1.93 | 0.63, 2.47 | 1.57, 3.47 | 10.9 16.9 18.9 | 1565 |
| 148 | 2.90, 1.27 | 0.39, 1.75 | -0.03, 2.33 | 8.9 14.4 21.6 | 1419 |
| 152 | 3.82, 0.87 | 1.20, 0.80 | 0.81, 0.96 | 11.1 3.0 5.2 | 664 |
| 156 | 4.82, 0.89 | 1.98, 0.54 | 1.64, 0.59 | 14.5 3.6 2.7 | 404 |
| 160 | 6.01, 1.26 | 2.60, 0.49 | 2.29, 0.53 | 18.3 5.9 4.8 | 389 |
| 164 | 7.67, 2.47 | 3.09, 0.66 | 2.73, 0.80 | 23.5 8.1 7.1 | 595 |
| 168 | 9.24, 6.80 | 3.29, 0.76 | 2.66, 0.76 | 31.9 9.0 6.7 | 1053 |
| 172 | 0.11, 10.96 | 3.31, 0.82 | 2.84, 0.63 | 43.5 9.2 7.1 | 1973 |
| 176 | -1.34, 3.70 | 3.68, 0.53 | 3.21, 0.43 | 36.8 10.2 8.3 | 1388 |
| 180 | 0.68, 1.69 | 4.23, 0.55 | 3.68, 0.46 | 11.5 12.2 10.1 | 760 |
| 184 | 2.13, 1.16 | 4.88, 0.85 | 4.22, 0.75 | 6.3 14.6 12.4 | 586 |
| 188 | 3.28, 1.18 | 5.26, 1.97 | 4.48, 1.84 | 9.9 17.3 15.0 | 922 |
| 192 | 4.26, 1.39 | 3.91, 1.98 | 2.94, 1.80 | 13.5 13.9 10.9 | 1063 |
| 196 | 5.74, 2.07 | 4.54, 1.17 | 3.34, 0.90 | 18.7 13.9 9.5 | 772 |
| 200 | 7.58, 4.75 | 5.59, 1.36 | 4.01, 0.99 | 26.7 17.3 11.9 | 1137 |
| 204 | 3.64, 11.37 | 6.47, 2.46 | 3.91, 1.78 | 39.7 21.0 13.3 | 2523 |
| 208 | -2.72, 6.04 | 6.97, 4.61 | 3.46, 1.28 | 46.4 25.6 10.7 | 2905 |
| 212 | -1.63, 2.78 | 2.93, 6.25 | 3.59, 1.04 | 40.6 28.1 10.6 | 2875 |
| 216 | -0.31, 1.43 | 2.79, 3.18 | 4.06, 0.75 | 23.7 16.5 11.8 | 1786 |
| 220 | 0.80, 1.00 | 4.68, 3.35 | 4.70, 0.90 | 5.5 19.3 14.1 | 1317 |
| 224 | 1.68, 0.96 | 4.29, 6.59 | 5.04, 1.60 | 4.4 28.5 16.1 | 1919 |
| 228 | 2.51, 1.14 | 0.62, 4.85 | 4.97, 1.62 | 7.3 27.9 15.9 | 2073 |
| 232 | 3.49, 1.97 | 2.04, 3.21 | 5.90, 2.22 | 12.8 16.8 19.3 | 1842 |
| 236 | 3.25, 4.52 | 3.05, 4.94 | 5.43, 4.72 | 22.0 23.6 24.0 | 3153 |
| 240 | -0.39, 4.31 | -0.59, 5.90 | 2.54, 3.62 | 31.0 35.9 18.5 | 4333 |
| 244 | -0.53, 1.82 | -1.25, 2.60 | 3.41, 2.05 | 27.2 36.4 12.9 | 3140 |
| 248 | 0.34, 0.99 | -0.08, 1.36 | 4.84, 2.21 | 10.3 19.2 16.7 | 2008 |
| 252 | 1.00, 0.83 | 0.89, 1.03 | 6.07, 4.21 | 3.5 5.3 23.6 | 1777 |
| 256 | 1.23, 0.97 | 1.71, 1.16 | 2.96, 7.57 | 4.1 5.5 31.9 | 2618 |
| 260 | 1.38, 0.80 | 2.29, 2.00 | 0.14, 4.46 | 3.1 10.6 28.5 | 2622 |
| 264 | 1.52, 0.79 | 0.97, 2.92 | 0.64, 2.91 | 3.2 17.8 19.3 | 2671 |
| 268 | 1.78, 0.60 | 0.41, 1.52 | 1.53, 2.00 | 3.1 12.7 10.6 | 1895 |
| 272 | 2.23, 0.66 | 1.04, 0.94 | 2.74, 2.31 | 4.8 4.1 12.6 | 1471 |
| 276 | 2.72, 1.11 | 1.67, 0.97 | 2.77, 4.19 | 7.9 4.4 20.8 | 2025 |
| 280 | 2.65, 2.42 | 1.97, 1.60 | 0.44, 3.89 | 13.0 8.2 25.0 | 2972 |
| 284 | 0.60, 2.51 | 1.29, 1.94 | 0.75, 2.86 | 17.3 10.6 18.5 | 3292 |
| 288 | 0.38, 1.09 | 0.77, 1.81 | 0.15, 3.41 | 10.4 11.8 24.6 | 3227 |
| 292 | 0.78, 0.54 | 0.42, 1.02 | -0.79, 1.98 | 2.3 9.3 31.4 | 2546 |
| 296 | 1.10, 0.32 | 0.74, 0.51 | -0.27, 0.96 | 0.6 2.4 24.7 | 1523 |
| 300 | 1.33, 0.22 | 1.03, 0.31 | 0.26, 0.56 | 0.7 0.6 10.1 | 842 |
| 304 | 1.50, 0.16 | 1.26, 0.22 | 0.64, 0.38 | 1.1 0.6 2.3 | 494 |
| 308 | 1.64, 0.13 | 1.43, 0.16 | 0.93, 0.28 | 1.6 0.9 0.5 | 334 |
| 312 | 1.75, 0.10 | 1.57, 0.13 | 1.15, 0.21 | 2.0 1.3 0.4 | 248 |
| 316 | 1.84, 0.09 | 1.69, 0.11 | 1.33, 0.17 | 2.3 1.7 0.6 | 195 |
| 320 | 1.93, 0.07 | 1.78, 0.09 | 1.48, 0.14 | 2.7 2.1 1.0 | 159 |
| 324 | 2.00, 0.06 | 1.87, 0.08 | 1.61, 0.12 | 2.9 2.4 1.4 | 134 |
| 328 | 2.06, 0.06 | 1.94, 0.07 | 1.72, 0.10 | 3.2 2.7 1.8 | 115 |
| 332 | 2.12, 0.05 | 2.01, 0.06 | 1.81, 0.09 | 3.4 3.0 2.2 | 100 |
| 336 | 2.17, 0.05 | 2.07, 0.05 | 1.89, 0.08 | 3.7 3.2 2.5 | 88.9 |
| 340 | 2.22, 0.04 | 2.12, 0.05 | 1.97, 0.07 | 3.9 3.5 2.8 | 79.6 |
| 344 | 2.26, 0.04 | 2.17, 0.04 | 2.03, 0.06 | 4.0 3.7 3.1 | 71.9 |
| 348 | 2.30, 0.03 | 2.22, 0.04 | 2.09, 0.06 | 4.2 3.9 3.3 | 65.4 |

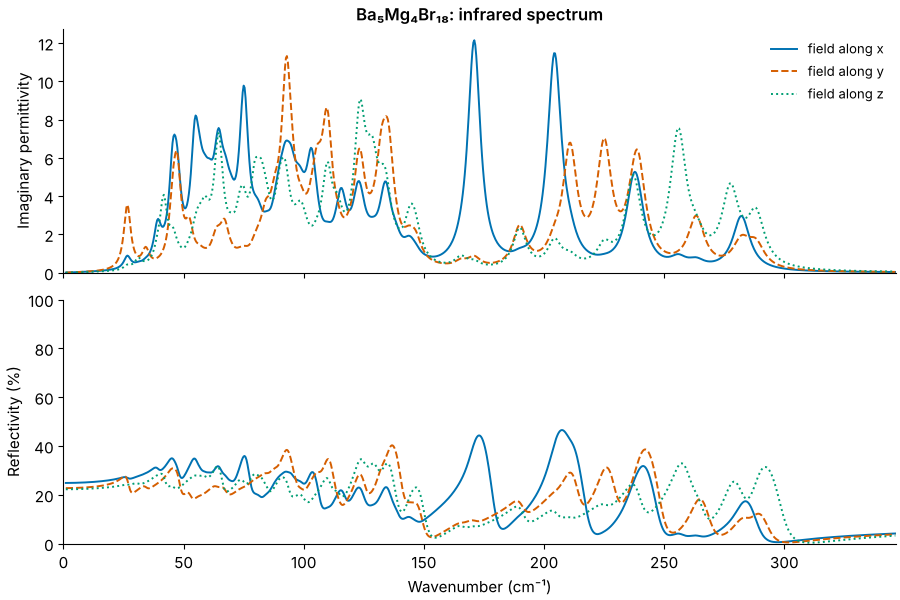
The imaginary permittivity (top) and the reflectivity at normal incidence (bottom) of polymorph S1 of Ba5Mg4Br18, for light polarised along each Cartesian axis. Each line has an assumed width of 3 cm⁻¹ plus 2% of its frequency.

Without damping, the widest bands of negative permittivity are 171–179 cm⁻¹ along x; 239–249 cm⁻¹ along y; 288–299 cm⁻¹ along z.

## Error bars

The whole strength is 3994 ± 5 km/mol per formula unit. Worked out again, it changes by 4.8 with the Born charges raised by the program's estimate of their error. With the field's response in HSE06 instead it is 4040 km/mol per formula unit, which the error bar leaves out.

The error bars are numerical, and rounded up. They leave out the functional's own error, which is usually the larger, and all effects of temperature.

## Limits

Widths are assumed. Overtones, combinations, free carriers and the shifts that a powder's grains cause are left out.
